# Isotope shifts of the vibrations: Y12ZnSn4, polymorph F2

Y12ZnSn4 is treated as an alloy, with no charges.

The state of this polymorph that was run is F2-3.

The modes are from r²SCAN+rVV10, in our DFT code. The log of the vibrations tells of the occupations.

Changing an isotope changes the masses and leaves the force constants alone, so the shifts show which atoms each line belongs to. The dynamical matrix was built again from the force constants that were calculated for the vibrations at Γ, with each of the elements below in turn given another mass, and modes were paired by the overlap of their eigenvectors. A star marks a pair whose squared overlap is under 0.7, where the new mass mixes neighbouring modes and the shift means little. The masses are physical constants.

| Element | Usual mass (amu) | Substituted mass (amu) |
| --- | --- | --- |
| Zn | 65.380 | 67.925 |
| Sn | 118.710 | 123.905 |

| cm⁻¹ | Symmetry | Zn's share (%), and shift with ⁶⁸Zn (cm⁻¹) | Sn's share (%), and shift with ¹²⁴Sn (cm⁻¹) |
| --- | --- | --- | --- |
| 33.0 | A′ | 5, -0.03 | 11, -0.08 |
| 39.5 | A′ | 60, -0.45 | 3, -0.02 |
| 42.2 | A″ | 5, -0.04 | 10, -0.09 |
| 47.5 | A′ | 58, -0.53 | 5, -0.06 |
| 55.7 | A″ | 10, -0.11 | 25, -0.32 |
| 58.7 | A″ | 4, -0.05 | 32, -0.39 |
| 60.3 | A′ | 13, -0.15 | 15, -0.21 |
| 63.6 | A′ | 3, -0.04 | 36, -0.51 |
| 64.3 | A″ | 2, -0.02 | 13, -0.19 |
| 66.7 | A′ | 11, -0.14 | 23, -0.32 |
| 67.5 | A″ | 4, -0.05 | 28, -0.41 |
| 68.2 | A′ | 15, -0.19 | 19, -0.27 |
| 70.2 | A′ | 17, -0.23 | 4, -0.06 |
| 70.6 | A″ | 0, -0.01 | 49, -0.75 |
| 71.7 | A″ | 12, -0.16 | 8, -0.12 |
| 73.6 | A′ | 2, -0.03 | 24, -0.38 |
| 78.3 | A′ | 0, 0.00 | 13, -0.22 |
| 78.4 | A″ | 2, -0.03 | 26, -0.46 |
| 79.5 | A″ | 4, -0.06 | 15, -0.27 |
| 80.5 | A′ | 1, -0.01 | 20, -0.36 |
| 81.5 | A″ | 1, -0.02 | 41, -0.74 |
| 83.6 | A′ | 2, -0.04 | 14, -0.27 |
| 83.7 | A″ | 3, -0.05 | 25, -0.48 |
| 85.0 | A″ | 0, 0.00 | 42, -0.75 |
| 87.0 | A′ | 1, -0.01 | 40, -0.74 |
| 87.8 | A″ | 4, -0.07 | 54, -1.08 |
| 89.1 | A′ | 2, -0.03 | 46, -0.88 |
| 89.2 | A″ | 8, -0.14 | 40, -0.70 |
| 90.6 | A′ | 3, -0.05 | 12, -0.29 |
| 92.5 | A′ | 1, -0.01 | 49, -0.97 |
| 93.6 | A″ | 3, -0.05 | 27, -0.57 |
| 93.9 | A′ | 1, -0.02 | 12, -0.14 |
| 94.3 | A′ | 4, -0.06 | 46, -1.04 |
| 94.4 | A″ | 0, -0.01 | 42, -0.86 |
| 96.1 | A′ | 4, -0.07 | 20, -0.42 |
| 96.9 | A′ | 2, -0.04 | 13, -0.24 |
| 97.7 | A″ | 1, -0.02 | 25, -0.51 |
| 99.8 | A′ | 3, -0.06 | 11, -0.25 |
| 102.1 | A′ | 1, -0.02 | 15, -0.32 |
| 103.5 | A′ | 0, -0.01 | 23, -0.50 |
| 104.5 | A″ | 0, -0.01 | 23, -0.51 |
| 105.9 | A″ | 1, -0.03 | 24, -0.55 |
| 106.4 | A″ | 2, -0.04 | 27, -0.61 |
| 107.3 | A′ | 1, -0.03 | 14, -0.03* |
| 107.5 | A′ | 6, -0.14 | 21, -0.84* |
| 108.2 | A′ | 2, -0.04 | 18, -0.63* |
| 108.5 | A′ | 4, -0.08 | 23, -0.42 |
| 109.4 | A′ | 6, -0.11 | 17, -0.31 |
| 110.2 | A″ | 1, -0.01 | 20, -0.47 |
| 113.7 | A′ | 3, -0.08 | 11, -0.28 |
| 115.0 | A″ | 1, -0.03 | 12, -0.31 |
| 116.6 | A′ | 3, -0.07 | 12, -0.31 |
| 117.3 | A″ | 0, -0.01 | 23, -0.59 |
| 117.3 | A′ | 7, -0.15 | 13, -0.33 |
| 118.8 | A′ | 6, -0.13 | 5, -0.11 |
| 119.2 | A″ | 0, 0.00 | 15, -0.43 |
| 122.0 | A″ | 0, 0.00 | 28, -0.73 |
| 122.4 | A″ | 0, -0.01 | 19, -0.43 |
| 122.7 | A′ | 1, -0.01 | 8, -0.23 |
| 124.0 | A′ | 2, -0.04 | 23, -0.59 |
| 125.2 | A′ | 3, -0.06 | 18, -0.49 |
| 127.8 | A′ | 5, -0.11 | 14, -0.39 |
| 129.0 | A″ | 0, 0.00 | 52, -1.50 |
| 130.7 | A′ | 5, -0.11 | 17, -0.48 |
| 131.1 | A″ | 0, 0.00 | 45, -1.75* |
| 131.5 | A″ | 0, 0.00 | 36, -0.41* |
| 134.8 | A′ | 1, -0.02 | 16, -0.54 |
| 136.1 | A′ | 0, 0.00 | 29, -0.82 |
| 136.9 | A″ | 0, 0.00 | 83, -2.35 |
| 138.7 | A′ | 4, -0.12 | 5, -0.18 |
| 139.8 | A′ | 4, -0.11 | 13, -0.47 |
| 141.7 | A′ | 1, -0.02 | 40, -1.14 |
| 142.4 | A″ | 0, -0.01 | 51, -1.50 |
| 142.8 | A′ | 7, -0.19 | 6, -0.28 |
| 143.5 | A″ | 0, 0.00 | 49, -1.44 |
| 144.1 | A′ | 1, -0.02 | 41, -1.11 |
| 146.6 | A′ | 3, -0.10 | 39, -1.59* |
| 147.3 | A′ | 3, -0.06 | 43, -0.77* |
| 151.8 | A″ | 0, -0.01 | 6, -0.19 |
| 152.3 | A′ | 2, -0.07 | 48, -1.45 |
| 152.7 | A″ | 0, -0.01 | 4, -0.13 |
| 157.7 | A′ | 2, -0.06 | 5, -0.22 |
| 158.4 | A′ | 6, -0.19 | 6, -0.48* |
| 159.5 | A′ | 0, 0.00 | 37, -0.92* |
| 161.1 | A′ | 1, -0.02 | 9, -0.29 |
| 162.5 | A′ | 2, -0.07 | 10, -0.31 |
| 164.0 | A″ | 2, -0.07 | 28, -1.00 |
| 165.5 | A″ | 1, -0.05 | 6, -0.27 |
| 168.5 | A″ | 2, -0.07 | 15, -0.55 |
| 171.2 | A″ | 0, 0.00 | 21, -0.63 |
| 171.7 | A′ | 1, -0.02 | 33, -1.16 |
| 173.4 | A′ | 1, -0.03 | 36, -1.31 |
| 177.9 | A′ | 25, -1.07 | 18, -0.83 |
| 180.3 | A′ | 26, -0.88* | 16, -0.49 |
| 180.9 | A″ | 0, 0.00 | 40, -1.52 |
| 181.0 | A′ | 41, -1.11* | 3, -0.06 |
| 185.8 | A″ | 1, -0.14 | 40, -1.56 |
| 188.3 | A″ | 59, -1.97 | 1, -0.02 |
| 191.5 | A″ | 59, -2.13 | 0, 0.00 |

For a small change of mass, or a mode that the element dominates, and unless the mode mixes with a near one of its own symmetry, a shift is close to ω[√(1 − s(1 − m/m′)) − 1], where m and m′ are the two masses and s is the element's share of the kinetic energy. That is exact for a diatomic molecule, and for any mode to first order in the change of mass. For the mode at 137 cm⁻¹ (A″) with ¹²⁴Sn that is 136.9 × [√(1 − 0.831 × 0.0419) − 1] = -2.41 cm⁻¹, against -2.35 from the whole matrix. The shifts are harmonic, and leave out the change of volume and the disorder of a mixture of isotopes.

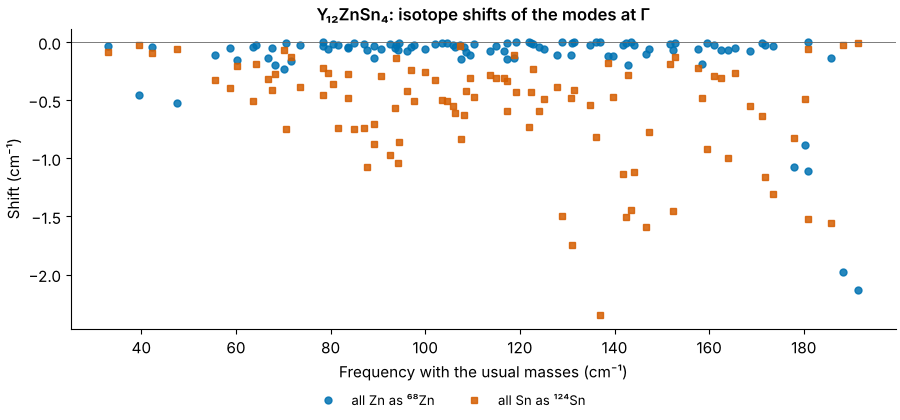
How far each real mode at Γ of polymorph F2 of Y12ZnSn4 moves when all atoms of one element are given another isotope's mass.
